# Inelastic neutron scattering: AlCrGaAgBr8O, polymorph S87

The nominal charges in AlCrGaAgBr8O are Al +3, Cr +3, Ga +3, Ag +1, Br -1 and O -2.

The phonons here are calculated in the learned interatomic potential that was used for the structure search.

A neutron that creates a phonon loses that phonon's energy, so the scattering at each momentum transfer Q maps the spectrum. For one mode of angular frequency ω and eigenvector e, the strength is |Σ b·exp(−Q·U·Q/2)·(Q·e)/√m|²·(n + 1)·ħ/(2ω). Σ runs over the primitive cell's N atoms, b is the natural element's coherent scattering length in pymatgen's table, U the atom's mean square displacement, m its mass and n the mode's occupation. The dynamical matrix is taken at Q with the atoms' positions in its phases, so e already holds the phase factor through which the atoms interfere. S(Q, E) is the sum of the strengths in an energy bin, averaged over the directions of Q, and divided by N and by the bin's width. Modes under 0.1 THz are left out.

## Polymorph S87

The phonons are the learned potential's, from a supercell of 1456 atoms. In each of 40 shells of Q, 0.25 1/Å thick, 100 vectors were drawn at random. The table gives S(Q, E) in thousandths of fm² per meV and atom, averaged over ranges of Q in 1/Å. Empty rows are skipped. Below the optical modes the scattering comes from few of the vectors, and is the least sure. Warming fills the low modes, but its thermal factor also weakens every one-phonon line, so the warm spectrum can lie under the cold one at high energies.

| Energy (meV) | 20 K, Q 0 to 2 | 20 K, Q 2 to 4 | 20 K, Q 4 to 6 | 20 K, Q 6 to 8 | 20 K, Q 8 to 10 | 300 K, Q 2 to 10 |
| --- | --- | --- | --- | --- | --- | --- |
| 0.0 to 2.6 | 11.9 | 140.9 | 304.6 | 559.7 | 793.0 | 933.9 |
| 2.6 to 5.2 | 16.3 | 136.5 | 342.1 | 584.7 | 836.3 | 628.9 |
| 5.2 to 7.8 | 10.4 | 80.9 | 197.9 | 336.7 | 476.6 | 236.7 |
| 7.8 to 10.4 | 2.7 | 27.1 | 64.3 | 113.7 | 164.0 | 74.8 |
| 10.4 to 13.0 | 5.8 | 45.6 | 110.1 | 196.3 | 278.8 | 100.5 |
| 13.0 to 15.6 | 2.4 | 21.9 | 55.7 | 98.4 | 139.2 | 46.9 |
| 15.6 to 18.2 | 1.6 | 14.6 | 36.9 | 66.9 | 100.9 | 31.3 |
| 18.2 to 20.8 | 1.5 | 11.1 | 27.1 | 48.1 | 73.9 | 20.7 |
| 20.8 to 23.4 | 1.2 | 6.5 | 16.4 | 30.0 | 46.3 | 10.7 |
| 23.4 to 26.0 | 0.8 | 4.4 | 11.2 | 21.5 | 30.5 | 7.8 |
| 26.0 to 28.6 | 0.4 | 2.2 | 5.4 | 11.1 | 14.8 | 4.1 |
| 28.6 to 31.2 | 1.3 | 6.8 | 18.3 | 31.5 | 44.9 | 12.1 |
| 31.2 to 33.8 | 1.3 | 6.4 | 16.2 | 30.5 | 42.6 | 11.6 |
| 33.8 to 36.4 | 0.6 | 2.5 | 8.0 | 14.4 | 19.8 | 4.9 |
| 36.4 to 39.0 | 1.1 | 5.6 | 15.9 | 26.6 | 39.8 | 9.8 |
| 39.0 to 41.6 | 0.3 | 1.5 | 4.5 | 7.6 | 10.5 | 2.2 |
| 41.6 to 44.2 | 0.3 | 1.3 | 3.4 | 6.4 | 9.3 | 2.2 |
| 44.2 to 46.8 | 0.2 | 0.9 | 2.4 | 4.8 | 6.5 | 1.4 |
| 46.8 to 49.4 | 0.0 | 0.0 | 0.1 | 0.1 | 0.1 | 0.0 |
| 49.4 to 52.0 | 0.2 | 0.8 | 2.5 | 4.3 | 6.2 | 1.4 |
| 52.0 to 54.6 | 0.2 | 0.7 | 2.3 | 3.7 | 5.3 | 1.2 |
| 54.6 to 57.2 | 0.1 | 0.4 | 1.5 | 2.2 | 2.8 | 0.6 |
| 57.2 to 59.8 | 0.3 | 1.8 | 5.2 | 9.0 | 13.6 | 3.1 |
| 67.6 to 70.2 | 0.3 | 2.1 | 5.3 | 9.2 | 14.6 | 3.3 |
| 70.2 to 72.8 | 0.3 | 1.9 | 4.7 | 8.9 | 12.1 | 2.9 |
| 72.8 to 75.4 | 0.0 | 0.1 | 0.1 | 0.1 | 0.3 | 0.1 |
| 91.0 to 93.6 | 0.1 | 0.7 | 1.6 | 3.4 | 5.1 | 1.0 |
| 93.6 to 96.2 | 0.2 | 1.2 | 3.5 | 5.2 | 8.5 | 1.8 |
| 106.6 to 109.2 | 0.0 | 0.3 | 0.7 | 1.5 | 2.2 | 0.5 |
| 109.2 to 111.8 | 0.2 | 1.2 | 2.9 | 5.2 | 7.9 | 1.7 |

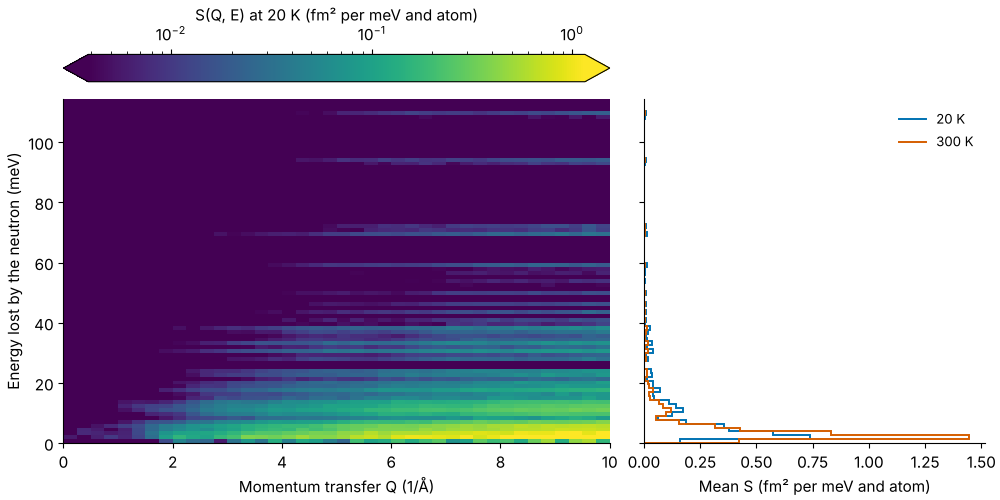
The coherent one-phonon scattering by a powder of S87 at 20 K (left, on a logarithmic scale), and its mean over Q from 2 to 10 1/Å at two temperatures (right). The speckle comes from sampling 100 vectors in each shell of Q.

These are the peaks of the mean spectrum at 20 K. A peak is a bin, 1.30 meV wide, that stands over three combined standard errors above the dip between it and any higher one. The search starts after the first bin that lies wholly above 0.1 THz, and at most the ten highest are listed. The spectrum is highest at 1.9 meV, with S = 0.7404 ±0.0247, but that bin doesn't pass this test, so the table omits it.

| Energy (meV) | THz | S (fm² per meV and atom) | Standard error of S over ten batches of directions |
| --- | --- | --- | --- |
| 11.0 | 2.67 | 0.1729 | ±0.0019 |
| 17.5 | 4.24 | 0.0715 | ±0.0010 |
| 22.7 | 5.50 | 0.0347 | ±0.0008 |
| 27.9 | 6.76 | 0.0168 | ±0.0003 |
| 30.5 | 7.39 | 0.0410 | ±0.0007 |
| 33.1 | 8.01 | 0.0342 | ±0.0007 |
| 38.3 | 9.27 | 0.0272 | ±0.0008 |
| 43.5 | 10.53 | 0.0102 | ±0.0003 |
| 59.1 | 14.30 | 0.0119 | ±0.0002 |
| 69.5 | 16.81 | 0.0156 | ±0.0005 |

## Limits

As a test, six supercells were drawn from the harmonic phonons' own distribution of displacements, with zero-point motion. This is the rms force that the harmonic constants miss in them, as a share of the whole, at the first of 100, 300 and 600 K where it passes 40%. The test's supercell is smaller than the phonons', and has harmonic constants of its own. A large share need not shift an element's mean frequency much.

| T (K) | All atoms of S87 | O | Al | Cr | Ga | Br | Ag |
| --- | --- | --- | --- | --- | --- | --- | --- |
| 300 | 31% | 22% | 29% | 25% | 26% | 37% | 59% |
| 600 | 52% | 35% | 41% | 36% | 42% | 56% | 83% |

The bars cover the sampling alone. Incoherent scattering, absorption, scattering by several phonons and the modes' widths are left out, as is which Q and E an instrument can reach. In S87 52% of the rms force at 600 K isn't harmonic, so its values at that temperature and above are rough. For Ag in S87 59% of the rms force isn't harmonic at 300 K, so that element's motion is rough from there. No separate long-range electric term is added to the phonons, so the splitting of longitudinal from transverse optical modes is missing at Γ and rough near it. The potential has no spins, and magnetic scattering is left out.
